# Growing a film: the amorphous limit and substrates: Bi3SbW3I32, polymorph S8

The nominal charges in Bi3SbW3I32 are Bi +3, Sb +5, W +6 and I -1.

Five copies of S1, of 117 atoms each, were melted in the learned potential at 2500 K, which is superheated and no melting point, and held there for 8 ps. Each liquid was relaxed as it stood, and also cooled from 1875 to 500 K at 43 K/ps and then relaxed.

To melt it, the crystal was expanded and heated in steps. The slowest element's mean square displacement in each step, as the median of the five, and then in each held liquid over its second half:
```
1200 K  1.01 Å²
1600 K  1.13 Å²
2000 K  3.25 Å²
2500 K  5.53 Å²
in the liquids: 8.0 13.9 5.9 7.7 5.2 Å²
```

Energies in meV/atom at 0 K. Strongest Bragg peak (S1 has 0.51; above 0.5 not counted as a glass). Share of the nominal anions bonded to another one.
```
melt  quench   E - E(S1)  V/V(S1)  Bragg peak  paired anions
   1  at once      +57.0     1.04        0.12           0.48
   2  at once      +90.4     1.07        0.16           0.66
   3  at once      +54.2     1.06        0.17           0.52
   4  at once      +54.3     1.04        0.13           0.52
   5  at once      +47.8     1.04        0.12           0.54
   1  cooled       +35.3     1.08        0.11           0.48
   2  cooled       +55.5     1.09        0.11           0.51
   3  cooled       +44.5     1.08        0.18           0.50
   4  cooled       +36.3     1.09        0.12           0.53
   5  cooled       +36.3     1.09        0.12           0.52
at once: 5 glasses, lowest +47.8, mean +60.7, standard deviation 16.9
cooled: 5 glasses, lowest +35.3, mean +41.6, standard deviation 8.6
```

The samples are small and were cooled in picoseconds, so a real amorphous film would lie lower, and the limit is an upper bound. The standard deviation is between melts, and leaves out the error of the potential. Only lattices were compared, with nothing calculated of the interface or of reactions at it. Matches in large cells often arise by chance. The glasses have more bonds between anions than the crystal, so they aren't quite the same compound in another arrangement.

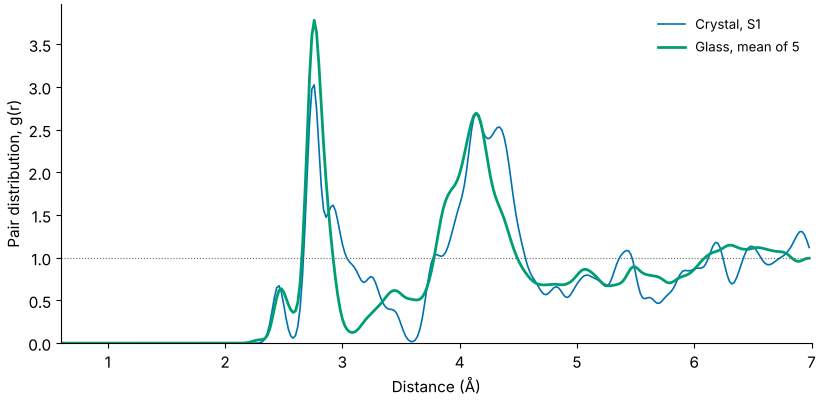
The pair distribution of all atoms in S1 and in the cooled glasses, broadened by 0.05 Å.

Each close polymorph's matches follow. Planes are indexed in the conventional cell on the first line, and a positive strain stretches the film.

```
S8: P1, a b c 11.763 11.776 14.564, angles 67.0 81.0 60.3, from DFT
substrate  face        film plane  cells, film:substrate  area (Å²)  film's strains (%)
ZnO        (0 0 0 1)   (0 0 1)                      1:13      117.5  -0.86 -1.50
Au         (1 1 1)     (0 0 1)                      1:16      116.6  -1.23 -1.87
LiF        (0 0 1)     (0 0 1)                      1:15      118.6  +0.89 -2.30
GaP        (1 1 1)     (0 0 1)                       1:9      115.3  -1.80 -2.44
Cu         (1 1 1)     (0 0 1)                      1:21      115.3  -1.80 -2.44
BaF2       (1 1 1)     (0 0 1)                       1:7      115.2  -1.83 -2.47
substrates that match: 8 of 29, the first 6 shown
```

```
F3: P1, a b c 11.688 11.738 13.861, angles 100.7 93.4 118.9, from DFT, at this ordering's positions with shared sites taken as one
substrate  face        film plane  cells, film:substrate  area (Å²)  film's strains (%)
LiF        (0 0 1)     (0 0 1)                      1:15      118.6  +0.30 -1.48
ZnO        (0 0 0 1)   (0 0 1)                      1:13      117.5  +0.02 -2.14
Au         (1 1 1)     (0 0 1)                      1:16      116.6  -0.35 -2.50
substrates that match: 3 of 29
```

```
F2: P1, a b c 7.541 14.321 17.210, angles 109.1 93.4 102.6, from DFT, at this ordering's positions with shared sites taken as one
substrates that match: 0 of 29
```

```
S13: P1, a b c 7.610 14.959 16.618, angles 108.8 93.0 104.0, from DFT
substrates that match: 0 of 29
```

```
F1: P1, a b c 7.506 14.301 16.923, angles 109.2 94.7 98.6, from DFT, at this ordering's positions with shared sites taken as one
substrate  face        film plane  cells, film:substrate  area (Å²)  film's strains (%)
BaF2       (1 1 0)     (0 0 1)                       1:4      107.5  +1.99 -0.67
Pt         (1 1 1)     (0 0 1)                      1:16      106.9  +2.88 -2.08
substrates that match: 2 of 29
```

```
S17: P1, a b c 7.596 14.425 16.846, angles 107.1 94.4 103.1, from DFT
substrates that match: 0 of 29
```

```
S16: P1, a b c 7.664 14.400 17.015, angles 108.3 95.6 102.7, from DFT
substrate  face        film plane  cells, film:substrate  area (Å²)  film's strains (%)
Au         (1 1 1)     (0 0 1)                      1:15      109.3  +2.42 -0.84
BaF2       (1 1 0)     (0 0 1)                       1:4      107.5  +2.52 -2.58
substrates that match: 2 of 29
```

```
S10: P1, a b c 7.581 14.534 16.784, angles 107.0 93.2 103.7, from DFT
substrates that match: 0 of 29
```

```
S20: P1, a b c 7.561 14.327 17.382, angles 110.5 92.2 104.5, from DFT
substrates that match: 0 of 29
```

```
S35: P1, a b c 7.556 13.967 17.796, angles 67.4 87.0 85.8, from DFT
substrates that match: 0 of 29
```

Those substrates' conventional cells, in Å, as relaxed in r²SCAN+rVV10:
```
ZnO      P6_3mc    3.231 3.231 5.201
Au       Fm-3m     4.103 4.103 4.103
LiF      Fm-3m     3.977 3.977 3.977
GaP      F-43m     5.439 5.439 5.439
Cu       Fm-3m     3.561 3.561 3.561
BaF2     Fm-3m     6.166 6.166 6.166
Pt       Fm-3m     3.929 3.929 3.929
```
